# Photoelasticity: K2AgPb3AuO6, polymorph F3

The nominal charges in K2AgPb3AuO6 are K +1, Ag +1, Pb +2, Au +3 and O -2.

## Ordering F3-20 (P1)

It stands for 52% of the polymorph at 300 K. Its modes are its own, so what follows isn't averaged with other orderings.

The modes are from r²SCAN+rVV10, and the response to a field from r²SCAN, in our DFT code.

A strain changes the refractive indices. The photoelastic tensor p is the slope of the inverse of ε∞ against the strain.

The relaxed cell was strained in each of the six ways, in both senses, with the atoms held at their fractional places. The stress in GPa, positive in tension, and the forces in eV/Å are from r²SCAN+rVV10 on a mesh of 6×5×2 k-points. ε∞ is from r²SCAN on a mesh of 4×4×1. That was only the starting mesh: at a gap of 1.73 eV our DFT code was left to choose the final one, which needn't settle ε∞ itself, and a finer start needn't end on a finer mesh. Shears are engineering strains, and tensors are listed as xx, yy, zz, yz, xz and xy. Our DFT code returned:

```
strain xx +1%
stress 1.4598 0.7297 0.5296 0.1460 -0.0498 0.0277
ε∞ 5.617421 5.283969 4.779415 0.373016 0.097837 -0.050245
O1 0.06218 -0.07786 -0.01080
O2 -0.06508 0.07695 0.01211
O3 0.03334 0.01536 0.05529
O4 -0.02218 -0.01145 -0.05561
O5 -0.02234 -0.01853 0.03978
O6 0.02472 0.01790 -0.04273
O7 0.06513 -0.07845 -0.01187
O8 -0.05766 0.07746 0.00697
O9 0.02401 0.01145 0.05674
O10 -0.06526 -0.05227 -0.05926
O11 -0.02383 -0.01799 0.04337
O12 0.02207 0.02482 -0.04206
O13 0.02559 -0.05544 0.01748
O14 -0.02579 0.05545 -0.01853
O15 0.06306 0.05257 0.05713
O16 -0.06489 -0.05638 -0.05926
O17 -0.02703 -0.02576 0.04174
O18 0.02479 0.02575 -0.03933
O19 0.02618 -0.05615 0.01718
O20 -0.03439 0.05575 -0.01355
O21 0.06514 0.05626 0.05972
O22 -0.02728 -0.01578 -0.05434
O23 -0.02421 -0.02502 0.03972
O24 0.02593 0.01982 -0.03969
K1 0.00022 -0.00121 -0.00043
K2 0.00004 0.00074 0.00036
K3 0.00150 0.00194 0.00219
K4 -0.00155 -0.00178 -0.00085
K5 0.00000 0.00040 0.00041
K6 -0.00001 -0.00042 0.00008
K7 -0.00172 -0.00148 -0.00257
K8 0.00150 0.00144 0.00059
Ag1 0.00097 -0.00001 -0.00066
Ag2 -0.00013 0.00004 -0.00053
Ag3 0.00037 -0.00048 -0.00050
Ag4 0.00007 -0.00238 0.00042
Au1 0.00038 -0.00067 -0.00031
Au2 -0.00022 0.00367 0.00137
Au3 -0.00137 0.00137 -0.00055
Au4 -0.00010 0.00027 0.00028
Pb1 0.02754 -0.11585 -0.07213
Pb2 -0.02380 0.11597 0.06943
Pb3 -0.00018 -0.00016 -0.00085
Pb4 -0.00139 -0.11989 -0.06372
Pb5 -0.02926 0.11574 0.07129
Pb6 -0.00706 -0.00181 -0.00327
Pb7 -0.02576 -0.12487 -0.05688
Pb8 0.02637 0.12391 0.05906
Pb9 0.00022 0.00019 0.00012
Pb10 -0.00157 -0.11992 -0.06399
Pb11 0.02539 0.12450 0.05729
Pb12 0.00733 0.00226 0.00418

strain xx -1%
stress -1.5552 -0.7785 -0.5727 -0.1538 0.0716 -0.0353
ε∞ 5.678602 5.276035 4.824323 0.334317 0.142351 -0.073563
O1 -0.06378 0.07901 0.00800
O2 0.06449 -0.07966 -0.00994
O3 -0.02796 -0.01720 -0.05771
O4 0.01894 0.01164 0.06026
O5 0.03058 0.02027 -0.04323
O6 -0.03193 -0.01873 0.04759
O7 -0.06527 0.08114 0.00958
O8 0.05898 -0.07963 -0.00470
O9 -0.02041 -0.01204 -0.05950
O10 0.06433 0.05272 0.06151
O11 0.03260 0.01957 -0.04726
O12 -0.03235 -0.02773 0.04385
O13 -0.02511 0.05901 -0.02153
O14 0.02348 -0.05899 0.02285
O15 -0.06042 -0.05449 -0.06328
O16 0.06799 0.05368 0.06193
O17 0.03349 0.02786 -0.04794
O18 -0.03311 -0.02854 0.04292
O19 -0.02560 0.05889 -0.02226
O20 0.03280 -0.05969 0.01490
O21 -0.06678 -0.05406 -0.06093
O22 0.02219 0.01732 0.06194
O23 0.03329 0.02822 -0.04208
O24 -0.03164 -0.02050 0.04607
K1 -0.00005 0.00190 0.00028
K2 0.00007 -0.00136 -0.00083
K3 -0.00152 -0.00294 -0.00222
K4 0.00170 0.00078 0.00079
K5 0.00052 -0.00090 0.00082
K6 -0.00049 0.00030 0.00129
K7 0.00135 0.00263 0.00114
K8 -0.00173 -0.00147 -0.00189
Ag1 -0.00092 0.00009 0.00068
Ag2 0.00010 -0.00004 0.00043
Ag3 0.00040 -0.00041 -0.00121
Ag4 -0.00083 0.00301 0.00185
Au1 -0.00078 0.00069 0.00063
Au2 0.00042 -0.00239 -0.00136
Au3 0.00139 0.00152 -0.00057
Au4 0.00005 0.00098 -0.00019
Pb1 -0.03039 0.12236 0.07263
Pb2 0.02839 -0.12142 -0.07218
Pb3 0.00007 0.00021 -0.00021
Pb4 -0.00022 0.12561 0.06669
Pb5 0.03143 -0.12220 -0.07294
Pb6 0.00664 0.00106 0.00878
Pb7 0.02874 0.12881 0.05855
Pb8 -0.02423 -0.12878 -0.06091
Pb9 -0.00047 -0.00057 -0.00121
Pb10 -0.00328 0.12575 0.06665
Pb11 -0.02807 -0.12878 -0.05868
Pb12 -0.00714 -0.00250 -0.00784

strain yy +1%
stress 0.7256 1.5334 0.5491 0.1625 -0.0139 0.0259
ε∞ 5.657079 5.292222 4.787707 0.367939 0.119013 -0.050133
O1 0.08111 -0.05054 -0.04138
O2 -0.08058 0.04972 0.04238
O3 0.08422 -0.02811 0.05947
O4 -0.07473 0.03259 -0.05481
O5 0.00108 -0.06917 0.03222
O6 0.00253 0.07392 -0.03105
O7 0.08097 -0.05020 -0.04110
O8 -0.07671 0.05157 0.03703
O9 0.07603 -0.03239 0.05625
O10 -0.11688 -0.02496 -0.07048
O11 -0.00240 -0.07263 0.03156
O12 0.00092 0.06229 -0.03057
O13 0.04611 -0.01783 -0.00759
O14 -0.04802 0.01713 0.00624
O15 0.11461 0.02728 0.06473
O16 -0.11620 -0.03197 -0.07185
O17 -0.00586 -0.06380 0.02873
O18 0.00165 0.05989 -0.03097
O19 0.04958 -0.01974 -0.00891
O20 -0.05060 0.01406 0.00978
O21 0.11673 0.03164 0.07245
O22 -0.07807 0.02681 -0.05376
O23 -0.00055 -0.05997 0.03145
O24 0.00281 0.07281 -0.03054
K1 -0.00101 0.00097 -0.00059
K2 -0.00052 -0.00190 -0.00030
K3 0.00051 -0.00024 0.00059
K4 0.00007 0.00022 -0.00097
K5 0.00080 -0.00047 0.00074
K6 -0.00044 0.00025 0.00111
K7 -0.00068 0.00076 -0.00158
K8 -0.00035 0.00043 0.00028
Ag1 0.00013 -0.00142 -0.00166
Ag2 -0.00034 -0.00007 -0.00064
Ag3 0.00025 -0.00107 -0.00074
Ag4 0.00145 -0.00216 0.00076
Au1 0.00024 0.00144 0.00035
Au2 -0.00535 0.00601 0.00419
Au3 -0.00252 0.00280 0.00054
Au4 0.00006 0.00053 0.00037
Pb1 0.02508 -0.15358 -0.05358
Pb2 -0.02467 0.15360 0.05270
Pb3 -0.00102 -0.00093 -0.00192
Pb4 0.01623 -0.14543 -0.04975
Pb5 -0.02466 0.15235 0.05293
Pb6 -0.00408 -0.00562 -0.00080
Pb7 0.00513 -0.15456 -0.05165
Pb8 -0.00171 0.15215 0.05183
Pb9 0.00059 0.00047 0.00040
Pb10 0.01217 -0.16156 -0.05440
Pb11 -0.00622 0.15443 0.05189
Pb12 0.00308 0.00419 0.00062

strain yy -1%
stress -0.7830 -1.6454 -0.5877 -0.1690 0.0074 -0.0058
ε∞ 5.634945 5.267147 4.814451 0.340055 0.118491 -0.071733
O1 -0.08844 0.04856 0.04189
O2 0.08549 -0.04928 -0.04347
O3 -0.09174 0.03098 -0.06299
O4 0.08434 -0.03706 0.06004
O5 -0.00545 0.07899 -0.03331
O6 0.00309 -0.08286 0.03327
O7 -0.08664 0.04961 0.04201
O8 0.08355 -0.05020 -0.03800
O9 -0.08522 0.03637 -0.05963
O10 0.13019 0.02205 0.07521
O11 -0.00154 0.08229 -0.03280
O12 0.00125 -0.07184 0.02967
O13 -0.05040 0.01697 0.00635
O14 0.05061 -0.01621 -0.00473
O15 -0.12637 -0.02646 -0.07298
O16 0.13363 0.02642 0.07718
O17 -0.00024 0.07173 -0.03205
O18 0.00247 -0.06861 0.03204
O19 -0.05405 0.01823 0.00672
O20 0.05376 -0.01382 -0.01111
O21 -0.13274 -0.02649 -0.07631
O22 0.08589 -0.02972 0.06201
O23 -0.00286 0.06913 -0.03131
O24 0.00422 -0.08091 0.03437
K1 0.00128 -0.00040 0.00037
K2 0.00063 0.00156 -0.00011
K3 -0.00035 -0.00075 -0.00042
K4 -0.00014 -0.00146 0.00085
K5 -0.00037 0.00002 0.00052
K6 0.00001 -0.00044 0.00020
K7 0.00013 0.00037 -0.00001
K8 0.00034 -0.00031 -0.00155
Ag1 0.00006 0.00174 0.00165
Ag2 0.00035 0.00009 0.00053
Ag3 0.00054 0.00023 -0.00097
Ag4 -0.00230 0.00260 0.00144
Au1 -0.00064 -0.00167 -0.00006
Au2 0.00602 -0.00465 -0.00437
Au3 0.00267 0.00007 -0.00164
Au4 -0.00013 0.00069 -0.00030
Pb1 -0.03004 0.16744 0.05253
Pb2 0.03155 -0.16643 -0.05403
Pb3 0.00088 0.00107 0.00095
Pb4 -0.02131 0.15719 0.05211
Pb5 0.02874 -0.16609 -0.05307
Pb6 0.00365 0.00531 0.00590
Pb7 -0.00680 0.16344 0.05320
Pb8 0.00834 -0.16184 -0.05344
Pb9 -0.00084 -0.00089 -0.00151
Pb10 -0.02056 0.17363 0.05613
Pb11 0.00827 -0.16372 -0.05313
Pb12 -0.00280 -0.00466 -0.00380

strain zz +1%
stress 0.5290 0.5526 1.1868 0.0934 -0.0144 -0.0066
ε∞ 5.633270 5.275865 4.786811 0.367055 0.115258 -0.070529
O1 0.05579 -0.03487 0.06839
O2 -0.05854 0.03313 -0.07037
O3 0.01453 -0.02149 0.01826
O4 -0.01414 0.01636 -0.02690
O5 -0.00506 0.01779 0.06883
O6 0.00632 -0.01497 -0.05951
O7 0.05760 -0.03208 0.07059
O8 -0.05444 0.03736 -0.07081
O9 0.01408 -0.01713 0.02776
O10 -0.02046 0.00717 -0.01444
O11 -0.00552 0.01435 0.06114
O12 0.00503 -0.01823 -0.07440
O13 0.04379 -0.02270 0.08974
O14 -0.04360 0.02262 -0.08877
O15 0.02054 -0.00784 0.01790
O16 -0.01957 0.00752 -0.01408
O17 -0.00899 0.01620 0.06103
O18 0.00779 -0.01865 -0.06965
O19 0.04189 -0.02376 0.08920
O20 -0.04685 0.01897 -0.08779
O21 0.01965 -0.00773 0.01409
O22 -0.01559 0.01890 -0.02419
O23 -0.00739 0.01977 0.06998
O24 0.00861 -0.01475 -0.05575
K1 0.00054 0.00028 0.00133
K2 0.00140 -0.00045 -0.00062
K3 -0.00204 0.00042 0.00229
K4 0.00147 -0.00148 -0.00029
K5 0.00050 -0.00016 -0.00028
K6 -0.00096 0.00031 0.00039
K7 0.00192 0.00024 -0.00206
K8 -0.00135 0.00099 0.00025
Ag1 0.00079 0.00103 0.00070
Ag2 0.00057 0.00105 -0.00037
Ag3 0.00026 0.00000 -0.00069
Ag4 -0.00020 -0.00052 0.00147
Au1 0.00002 -0.00090 0.00102
Au2 0.00248 0.00133 -0.00193
Au3 0.00112 0.00262 -0.00062
Au4 -0.00011 0.00060 0.00022
Pb1 -0.00988 -0.05662 -0.06352
Pb2 0.01079 0.05667 0.06053
Pb3 0.00051 -0.00036 -0.00036
Pb4 -0.01710 -0.05635 -0.05839
Pb5 0.00806 0.05605 0.06162
Pb6 -0.00241 -0.00177 0.00062
Pb7 -0.02128 -0.06002 -0.05891
Pb8 0.02378 0.05985 0.06170
Pb9 -0.00034 0.00000 -0.00041
Pb10 -0.01952 -0.06028 -0.06384
Pb11 0.02236 0.06034 0.05995
Pb12 0.00311 0.00119 -0.00001

strain zz -1%
stress -0.5733 -0.5841 -1.2695 -0.1081 0.0034 0.0057
ε∞ 5.658970 5.284304 4.816776 0.340712 0.122119 -0.052020
O1 -0.06321 0.03079 -0.07983
O2 0.06372 -0.03061 0.08142
O3 -0.01090 0.02121 -0.01484
O4 0.01336 -0.01730 0.02596
O5 0.00380 -0.02205 -0.07182
O6 -0.00389 0.01973 0.06282
O7 -0.06332 0.02920 -0.08173
O8 0.06198 -0.03440 0.08180
O9 -0.01279 0.01773 -0.02493
O10 0.02017 -0.00982 0.01095
O11 0.00468 -0.01831 -0.06351
O12 -0.00567 0.02189 0.07652
O13 -0.05052 0.02119 -0.10163
O14 0.04850 -0.02098 0.10076
O15 -0.01887 0.00890 -0.01874
O16 0.02336 -0.01336 0.01108
O17 0.00568 -0.02046 -0.06652
O18 -0.00653 0.02253 0.07340
O19 -0.04849 0.02147 -0.10204
O20 0.05207 -0.01780 0.09697
O21 -0.02197 0.01309 -0.00962
O22 0.01284 -0.01867 0.02625
O23 0.00692 -0.02329 -0.07252
O24 -0.00480 0.01982 0.06070
K1 -0.00042 0.00033 -0.00157
K2 -0.00147 -0.00002 0.00018
K3 0.00241 -0.00138 -0.00253
K4 -0.00162 0.00059 0.00028
K5 -0.00005 -0.00028 0.00152
K6 0.00058 -0.00052 0.00099
K7 -0.00267 0.00083 0.00078
K8 0.00139 -0.00108 -0.00164
Ag1 -0.00073 -0.00113 -0.00050
Ag2 -0.00067 -0.00119 0.00039
Ag3 0.00052 -0.00093 -0.00100
Ag4 -0.00056 0.00114 0.00056
Au1 -0.00041 0.00097 -0.00084
Au2 -0.00239 0.00031 0.00199
Au3 -0.00125 0.00027 -0.00037
Au4 0.00008 0.00064 -0.00016
Pb1 0.00963 0.06040 0.06467
Pb2 -0.00868 -0.05939 -0.06407
Pb3 -0.00076 0.00045 -0.00076
Pb4 0.01695 0.05924 0.06304
Pb5 -0.00853 -0.05976 -0.06378
Pb6 0.00223 0.00094 0.00427
Pb7 0.02448 0.06080 0.06300
Pb8 -0.02200 -0.06160 -0.06593
Pb9 0.00013 -0.00038 -0.00063
Pb10 0.01610 0.06308 0.06813
Pb11 -0.02530 -0.06151 -0.06389
Pb12 -0.00314 -0.00130 -0.00305

strain yz +2%
stress 0.2776 0.3053 0.1778 0.8846 -0.0253 -0.0028
ε∞ 5.681275 5.294752 4.814514 0.362057 0.104000 -0.068340
O1 0.10580 -0.08342 -0.04653
O2 -0.10978 0.08265 0.04386
O3 0.03168 0.08616 -0.05083
O4 -0.03012 -0.08007 0.05177
O5 0.01081 0.05060 0.04417
O6 -0.00856 -0.04798 -0.03813
O7 0.10861 -0.07967 -0.04093
O8 -0.10617 0.06880 0.04533
O9 0.02969 0.08016 -0.05094
O10 -0.06051 -0.12900 0.03309
O11 0.00853 0.04858 0.03523
O12 -0.00640 -0.04759 -0.04623
O13 0.07565 -0.01602 -0.00415
O14 -0.07580 0.01663 0.00530
O15 0.06162 0.12408 -0.03485
O16 -0.06117 -0.13689 0.03258
O17 0.00365 0.04588 0.04224
O18 -0.00671 -0.04929 -0.04789
O19 0.07694 -0.02082 -0.01121
O20 -0.07834 0.03268 0.00396
O21 0.06166 0.13632 -0.03177
O22 -0.03693 -0.08615 0.05219
O23 0.00767 0.04936 0.05118
O24 -0.00849 -0.04790 -0.03785
K1 0.00181 -0.00058 -0.00001
K2 0.00082 -0.00061 -0.00075
K3 -0.00022 -0.00041 0.00100
K4 0.00007 -0.00168 -0.00049
K5 -0.00095 -0.00002 0.00063
K6 0.00013 0.00114 0.00161
K7 0.00029 -0.00028 -0.00099
K8 0.00024 0.00118 -0.00003
Ag1 0.00120 0.00299 -0.00162
Ag2 0.00064 0.00128 0.00056
Ag3 0.00041 -0.00102 0.00025
Ag4 0.00236 -0.00553 0.00122
Au1 0.00020 0.00014 -0.00177
Au2 -0.00227 0.00790 0.00163
Au3 0.00303 0.00294 0.00026
Au4 -0.00025 0.00032 0.00026
Pb1 -0.01599 -0.08731 -0.08744
Pb2 0.01712 0.08778 0.08492
Pb3 0.00043 -0.00197 -0.00126
Pb4 -0.02057 -0.08194 -0.08227
Pb5 0.01460 0.08753 0.08803
Pb6 -0.00995 -0.00242 -0.00430
Pb7 -0.02477 -0.08700 -0.09006
Pb8 0.02745 0.08669 0.09020
Pb9 0.00060 0.00105 0.00064
Pb10 -0.02557 -0.09265 -0.09363
Pb11 0.02463 0.08625 0.08929
Pb12 0.01117 -0.00087 0.00455

strain yz -2%
stress -0.3221 -0.3579 -0.2249 -0.8974 0.0180 0.0060
ε∞ 5.611898 5.267113 4.790014 0.346341 0.132685 -0.053929
O1 -0.12055 0.08570 0.04774
O2 0.12213 -0.08654 -0.04547
O3 -0.03160 -0.08382 0.05122
O4 0.03264 0.07652 -0.05014
O5 -0.01407 -0.05395 -0.04794
O6 0.01244 0.05159 0.04245
O7 -0.12161 0.08317 0.04193
O8 0.12034 -0.07234 -0.04721
O9 -0.03172 -0.07682 0.05120
O10 0.06474 0.12579 -0.03427
O11 -0.01075 -0.05127 -0.03862
O12 0.00771 0.05089 0.04803
O13 -0.08587 0.01815 0.00339
O14 0.08426 -0.01860 -0.00432
O15 -0.06395 -0.12248 0.03228
O16 0.06937 0.13078 -0.03316
O17 -0.00857 -0.04946 -0.04750
O18 0.00996 0.05272 0.05152
O19 -0.08733 0.02233 0.00975
O20 0.08772 -0.03492 -0.00574
O21 -0.06847 -0.13072 0.03378
O22 0.03729 0.08426 -0.04767
O23 -0.01026 -0.05253 -0.05361
O24 0.01379 0.05175 0.04364
K1 -0.00145 0.00104 -0.00014
K2 -0.00065 0.00000 0.00046
K3 0.00018 -0.00025 -0.00102
K4 0.00001 0.00068 0.00091
K5 0.00132 -0.00039 0.00061
K6 -0.00057 -0.00130 -0.00045
K7 -0.00066 0.00110 -0.00041
K8 -0.00031 -0.00130 -0.00161
Ag1 -0.00134 -0.00333 0.00170
Ag2 -0.00079 -0.00149 -0.00056
Ag3 0.00036 0.00009 -0.00182
Ag4 -0.00342 0.00621 0.00123
Au1 -0.00057 -0.00011 0.00185
Au2 0.00286 -0.00647 -0.00209
Au3 -0.00319 -0.00023 -0.00110
Au4 0.00022 0.00091 -0.00016
Pb1 0.01874 0.09553 0.08901
Pb2 -0.01778 -0.09502 -0.08906
Pb3 -0.00043 0.00211 0.00041
Pb4 0.02250 0.08938 0.08811
Pb5 -0.01821 -0.09586 -0.09076
Pb6 0.00977 0.00150 0.00955
Pb7 0.03051 0.09299 0.09609
Pb8 -0.02817 -0.09354 -0.09621
Pb9 -0.00092 -0.00143 -0.00188
Pb10 0.02532 0.10051 0.09907
Pb11 -0.02997 -0.09239 -0.09499
Pb12 -0.01103 0.00085 -0.00798

strain xz +2%
stress -0.1610 -0.0464 -0.0582 -0.0229 0.9024 0.1779
ε∞ 5.638553 5.270705 4.812092 0.337602 0.111277 -0.049619
O1 -0.01234 0.14459 0.14355
O2 0.01160 -0.14870 -0.14630
O3 0.07902 0.00937 0.00053
O4 -0.08211 -0.01592 0.00526
O5 0.06874 0.01199 -0.00788
O6 -0.07284 -0.01763 0.00829
O7 -0.01086 0.14697 0.14332
O8 0.01158 -0.14600 -0.13928
O9 0.08191 0.01476 -0.00376
O10 -0.09157 -0.04303 -0.01896
O11 0.07423 0.01710 -0.00885
O12 -0.07500 -0.00761 0.00816
O13 0.04330 0.11193 0.09802
O14 -0.04410 -0.11107 -0.09561
O15 0.09207 0.03896 0.01004
O16 -0.09030 -0.03925 -0.01893
O17 0.07543 0.01354 -0.01108
O18 -0.07101 -0.00888 0.01035
O19 0.04217 0.11144 0.09696
O20 -0.03911 -0.11279 -0.10634
O21 0.09044 0.03911 0.01894
O22 -0.08544 -0.01163 0.00666
O23 0.07094 0.00926 -0.00884
O24 -0.06887 -0.01774 0.01043
K1 -0.00019 0.00220 0.00092
K2 0.00114 0.00082 0.00290
K3 0.00348 -0.00193 -0.00300
K4 -0.00174 -0.00049 0.00241
K5 -0.00035 -0.00141 0.00098
K6 -0.00165 0.00001 -0.00090
K7 -0.00312 0.00235 0.00267
K8 0.00234 0.00036 -0.00282
Ag1 -0.00053 0.00101 -0.00194
Ag2 0.00057 0.00048 -0.00020
Ag3 0.00078 -0.00039 -0.00083
Ag4 -0.00167 0.00442 0.00098
Au1 -0.00086 0.00072 -0.00008
Au2 -0.00025 -0.00295 0.00322
Au3 0.00399 0.00492 0.00367
Au4 -0.00008 0.00057 -0.00015
Pb1 -0.08580 0.02050 0.02355
Pb2 0.08522 -0.02060 -0.02573
Pb3 -0.00021 0.00047 -0.00019
Pb4 -0.07486 0.02153 0.01524
Pb5 0.08588 -0.02014 -0.02390
Pb6 -0.00531 -0.00962 0.00429
Pb7 -0.05685 0.02848 0.00294
Pb8 0.06147 -0.02798 -0.00244
Pb9 0.00054 0.00003 -0.00043
Pb10 -0.07064 0.02731 0.01151
Pb11 0.05662 -0.02881 -0.00410
Pb12 0.00420 0.00932 -0.00321

strain xz -2%
stress 0.0815 -0.0034 -0.0227 0.0205 -0.9035 -0.1756
ε∞ 5.656646 5.288131 4.792142 0.370836 0.127500 -0.072429
O1 0.00301 -0.13871 -0.15026
O2 -0.00451 0.14137 0.15267
O3 -0.07229 -0.00798 0.00032
O4 0.07696 0.01335 -0.00341
O5 -0.06908 -0.01425 0.00357
O6 0.07433 0.02098 -0.00260
O7 0.00320 -0.14003 -0.14995
O8 -0.00203 0.13908 0.14571
O9 -0.07629 -0.01252 0.00369
O10 0.08985 0.04063 0.01687
O11 -0.07407 -0.01951 0.00413
O12 0.07341 0.00891 -0.00518
O13 -0.04986 -0.10673 -0.10779
O14 0.04877 0.10584 0.10544
O15 -0.08796 -0.03787 -0.01217
O16 0.09270 0.03354 0.01735
O17 -0.07771 -0.01607 0.00378
O18 0.07128 0.01054 -0.00581
O19 -0.04866 -0.10665 -0.10744
O20 0.04437 0.10694 0.11300
O21 -0.09139 -0.03389 -0.01577
O22 0.07853 0.01011 -0.00192
O23 -0.07046 -0.01064 0.00551
O24 0.07170 0.02145 -0.00333
K1 0.00032 -0.00164 -0.00136
K2 -0.00129 -0.00123 -0.00316
K3 -0.00288 0.00100 0.00280
K4 0.00155 -0.00074 -0.00271
K5 0.00080 0.00097 0.00047
K6 0.00136 -0.00023 0.00229
K7 0.00215 -0.00134 -0.00408
K8 -0.00219 -0.00019 0.00166
Ag1 0.00056 -0.00106 0.00198
Ag2 -0.00065 -0.00055 0.00006
Ag3 0.00002 -0.00051 -0.00088
Ag4 0.00095 -0.00359 0.00138
Au1 0.00043 -0.00068 0.00043
Au2 0.00001 0.00439 -0.00291
Au3 -0.00426 -0.00213 -0.00477
Au4 0.00005 0.00067 0.00023
Pb1 0.08202 -0.01316 -0.01986
Pb2 -0.07970 0.01428 0.01980
Pb3 -0.00004 -0.00046 -0.00093
Pb4 0.07277 -0.01519 -0.00939
Pb5 -0.08273 0.01287 0.01901
Pb6 0.00557 0.00922 0.00194
Pb7 0.05993 -0.02422 0.00149
Pb8 -0.05944 0.02284 -0.00220
Pb9 -0.00079 -0.00043 -0.00076
Pb10 0.06575 -0.02100 -0.00568
Pb11 -0.05937 0.02418 -0.00005
Pb12 -0.00462 -0.00994 -0.00120

strain xy +2%
stress 0.0176 -0.0173 -0.0366 -0.0139 0.1766 1.1458
ε∞ 5.652110 5.289536 4.793822 0.360815 0.130401 -0.053940
O1 -0.12106 0.14746 0.12495
O2 0.11746 -0.14703 -0.12779
O3 -0.00798 0.18419 0.02850
O4 0.01392 -0.17253 -0.02787
O5 -0.03551 0.01599 0.00956
O6 0.03752 -0.01504 -0.00750
O7 -0.11967 0.14847 0.12620
O8 0.12223 -0.14407 -0.13424
O9 -0.01334 0.17433 0.02868
O10 -0.06094 -0.27146 -0.05258
O11 -0.03710 0.01420 0.00661
O12 0.04261 -0.01484 -0.01533
O13 -0.06850 0.07724 0.09134
O14 0.06859 -0.07876 -0.09092
O15 0.06483 0.26181 0.05028
O16 -0.06257 -0.27034 -0.05287
O17 -0.04629 0.01460 0.01543
O18 0.04312 -0.01561 -0.01808
O19 -0.07143 0.08103 0.09172
O20 0.06645 -0.07906 -0.08343
O21 0.06328 0.27004 0.05392
O22 0.00569 -0.17155 -0.02866
O23 -0.04235 0.01703 0.01983
O24 0.03914 -0.01681 -0.00985
K1 -0.00227 -0.00188 0.00090
K2 0.00158 -0.00140 0.00052
K3 0.00436 -0.00099 0.00144
K4 -0.00272 -0.00081 0.00062
K5 0.00129 0.00059 0.00013
K6 -0.00088 -0.00052 0.00090
K7 -0.00427 0.00118 -0.00180
K8 0.00294 0.00012 -0.00104
Ag1 -0.00156 -0.00049 -0.00426
Ag2 -0.00008 -0.00021 -0.00170
Ag3 0.00025 -0.00006 -0.00116
Ag4 -0.00186 0.00572 0.00063
Au1 -0.00059 0.00137 0.00097
Au2 0.00436 -0.01183 -0.00038
Au3 0.00208 -0.00067 0.00585
Au4 -0.00027 0.00041 -0.00003
Pb1 -0.12858 -0.00042 -0.01170
Pb2 0.12890 0.00022 0.00860
Pb3 0.00024 -0.00114 0.00141
Pb4 -0.13892 -0.00288 -0.00123
Pb5 0.12736 0.00135 0.01172
Pb6 0.00109 -0.00240 -0.00232
Pb7 -0.13963 -0.01147 -0.00121
Pb8 0.14092 0.01310 0.00302
Pb9 0.00008 0.00058 -0.00122
Pb10 -0.13265 -0.00754 -0.01119
Pb11 0.14011 0.00986 0.00059
Pb12 0.00057 0.00094 0.00411

strain xy -2%
stress -0.1083 -0.0816 -0.0113 -0.0055 -0.1776 -1.1391
ε∞ 5.644223 5.275245 4.811105 0.347545 0.107442 -0.069173
O1 0.10771 -0.13962 -0.11582
O2 -0.10643 0.13747 0.11782
O3 -0.00277 -0.19345 -0.03651
O4 -0.00115 0.17882 0.03717
O5 0.03201 -0.01022 -0.01164
O6 -0.03286 0.01007 0.01086
O7 0.10766 -0.13873 -0.11654
O8 -0.10986 0.13586 0.12541
O9 0.00087 -0.18104 -0.03618
O10 0.08052 0.28680 0.06417
O11 0.03413 -0.00839 -0.00895
O12 -0.04127 0.00799 0.01574
O13 0.06154 -0.07178 -0.08816
O14 -0.06331 0.07339 0.08800
O15 -0.08320 -0.27904 -0.06496
O16 0.08612 0.28364 0.06491
O17 0.04093 -0.00841 -0.02026
O18 -0.03958 0.00888 0.02040
O19 0.06422 -0.07625 -0.08931
O20 -0.05987 0.07284 0.07676
O21 -0.08540 -0.28388 -0.06455
O22 0.00566 0.18052 0.04115
O23 0.03947 -0.00996 -0.02096
O24 -0.03297 0.01180 0.01492
K1 0.00267 0.00232 -0.00107
K2 -0.00142 0.00103 -0.00094
K3 -0.00431 0.00004 -0.00143
K4 0.00259 -0.00051 -0.00077
K5 -0.00091 -0.00099 0.00113
K6 0.00044 0.00035 0.00043
K7 0.00379 -0.00014 0.00033
K8 -0.00286 0.00014 -0.00022
Ag1 0.00184 0.00076 0.00471
Ag2 0.00019 0.00031 0.00152
Ag3 0.00049 -0.00089 -0.00046
Ag4 0.00090 -0.00469 0.00162
Au1 0.00006 -0.00131 -0.00056
Au2 -0.00340 0.01210 0.00020
Au3 -0.00189 0.00386 -0.00759
Au4 0.00021 0.00083 0.00018
Pb1 0.12647 0.01071 0.01091
Pb2 -0.12514 -0.00943 -0.01004
Pb3 -0.00031 0.00118 -0.00233
Pb4 0.13774 0.01253 0.00357
Pb5 -0.12609 -0.01159 -0.01219
Pb6 -0.00077 0.00155 0.00773
Pb7 0.14274 0.01951 0.00283
Pb8 -0.13891 -0.02192 -0.00477
Pb9 -0.00041 -0.00092 0.00004
Pb10 0.12783 0.01721 0.01321
Pb11 -0.14280 -0.01822 -0.00183
Pb12 -0.00096 -0.00114 -0.00766
```

For the strain xx, ε∞ xx has the slope (5.617421 − 5.678602)/0.02 = -3.0590. The slope of the inverse is −ε∞⁻¹ (slope) ε∞⁻¹. Here and for the indices, ε∞ is the unstrained one of the permittivity's run, from a mesh of 4×4×1, whose xx, yy, zz, yz, xz and xy are 5.6378, 5.2737, 4.7968, 0.3533, 0.1199, -0.0602. With the light's pairs xx, yy, zz, yz, xz and xy as rows and the strains as columns, and averaged over the symmetry, p with the atoms held is:

```
 0.092  -0.036   0.041  -0.056   0.013  -0.006
-0.005  -0.039   0.024  -0.023   0.011  -0.011
 0.106   0.067   0.073  -0.026  -0.028   0.022
-0.081  -0.056  -0.059  -0.012   0.034  -0.014
 0.080   0.001   0.007   0.028   0.017  -0.021
-0.042  -0.036   0.032   0.010  -0.021  -0.011
```

The strain's forces shift the atoms by the inverse of the force constants times those forces, and the Raman tensors turn the shifts into a further change of ε∞, 4π/V times their product. That adds:

```
 0.107   0.152   0.096   0.041   0.029  -0.016
 0.111   0.145   0.102   0.004  -0.011  -0.059
 0.107   0.114   0.122   0.025   0.043   0.042
 0.002  -0.005   0.015   0.005   0.018   0.034
 0.015   0.018   0.006  -0.001   0.007   0.029
-0.009   0.001  -0.014  -0.007   0.029   0.046
```

So the whole tensor is:

```
 0.199   0.117   0.137  -0.015   0.042  -0.021
 0.106   0.107   0.125  -0.019   0.000  -0.071
 0.212   0.180   0.195  -0.001   0.015   0.064
-0.079  -0.061  -0.044  -0.007   0.053   0.021
 0.095   0.019   0.013   0.027   0.024   0.008
-0.051  -0.035   0.019   0.003   0.008   0.034
```

The strain xx was repeated from a mesh of 6×5×2, which returned these values of ε∞ for its two senses:

```
5.612763 5.281113 4.774909 0.373245 0.098061 -0.050123
5.673788 5.273026 4.819798 0.334645 0.142407 -0.073470
```

Its largest entry is p₃₁ = 0.212. The tests of the frequencies move the ions' part by up to 0.0010, and the Raman tensors' error by up to 0.0013. That repeat moves its column by up to 0.0003. In quadrature, and rounded up, that is ±0.002. The cutoff and the size of the strains weren't tested.

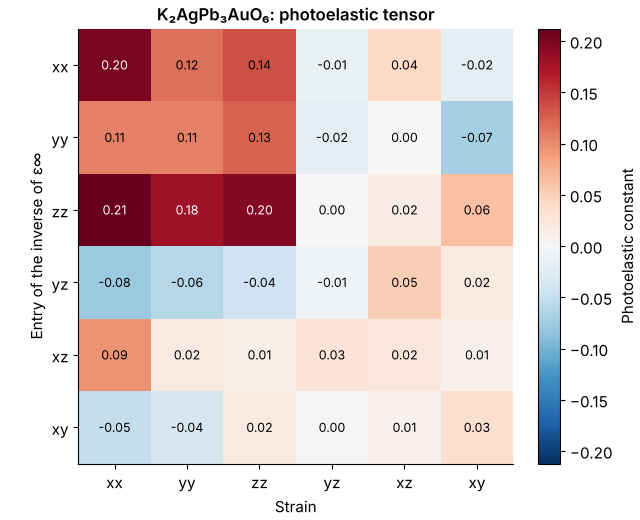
The photoelastic constants of ordering F3-20 (P1), with the atoms free: the change of each entry of the inverse of ε∞ for each strain.

The same stresses and forces give the elastic constants in GPa, with the atoms free:

```
111.3   33.7   29.9    2.8   -4.2    2.4
 33.7   84.2   40.7    6.9   -7.5    7.7
 29.9   40.7   82.7   -5.9   -7.3    0.1
  2.8    6.9   -5.9   26.4   -3.6   -0.7
 -4.2   -7.5   -7.3   -3.6   25.9   -4.0
  2.4    7.7    0.1   -0.7   -4.0   20.4
```

Their inverse gives the strains for a pressure of 1 GPa as -0.5175, -0.6995, -0.7149, 0.0262, -0.4465, 0.2425%. Through p, ε∞ then changes by 0.09898, 0.06294 and 0.08232 along x, y and z, and over 2n that is 0.02084, 0.01370 and 0.01879 in the index for each GPa.

Sound bends light in proportion to n⁶p²/ρv³. The density ρ is 7759 kg/m³, and the speed v of a compression along each axis, taken as √(C/ρ) with that axis's own constant, is 3788, 3294 and 3265 m/s. With the light's polarisation as rows and the sound's direction as columns, the figures in 10⁻¹⁵ s³/kg are:

```
16.85   8.79  12.41
 3.93   6.03   8.50
11.78  12.92  15.57
```

That leaves out the coupling to shear waves along an axis of low symmetry.

The error bars are numerical, and rounded up. They leave out the functional's own error, which is usually the larger, and all effects of temperature.

These are this log's own runs. The modes and the unstrained crystal's tensors are from those of the earlier logs, whose wall times name their builds.

```
Our DFT code, r²SCAN+rVV10, the stress and forces of a strained cell: 52 atoms (P1 at rest), 6×5×2 k-points, 500 eV, 54 s (median of 12 runs) on one NVIDIA H100 GPU
Our DFT code, r²SCAN, ε∞ of a strained cell: 52 atoms (P1 at rest), 4×4×1 k-points, 500 eV, 9.3 min (median of 12 runs) on one NVIDIA H100 GPU; the unmoved cell's ε∞ took 12 s, but in a newer build
Our DFT code, r²SCAN, ε∞ of a strained cell, from a finer mesh: 52 atoms (P1 at rest), 6×5×2 k-points, 500 eV, 16.5 min (median of 2 runs) on one NVIDIA H100 GPU
```
